# Thermoelectric transport: Mn2Zn3Cu2Ni2Cl18, polymorph F2

The bands are VASP's, in r²SCAN, with a Hubbard U where the polymorph has one.

The nominal charges in Mn2Zn3Cu2Ni2Cl18 are Mn +2, Zn +2, Cu +2, Ni +2 and Cl -1.

## Thermoelectric transport in Mn2Zn3Cu2Ni2Cl18 (F2)

The values are means over the orderings S469 (75%), S1056 (18%) and F2-1 (0%), by the shares that they stand for at 300 K. The other 6% of the polymorph is left out, and may differ. Each is treated as a perfect crystal, so the scattering by disorder among them is left out. The bands, and any rates of scattering, are those of the calculation of the carriers.

## Ordering S469

### From the bands alone

The Seebeck coefficient S is the mean entropy that a carrier takes with it, over its charge. It depends on how the time between collisions changes with energy, and not on its size, so with few carriers, all of one kind, the bands nearly settle it. Rigid bands are filled to each doping. Two simple models show how much it hangs on the scattering: one time for all carriers, and a rate in proportion to the density of states, as sound waves give. σ/τ is the conductivity for each second of that one time. A mean S is tr(σS)/tr σ, in which each direction counts by its conductivity, so off-diagonal terms can put it outside the three entries shown. The second model's rate can turn the sign of S, which is that model's doing and no prediction. Where heat excites about as many carriers as the doping gives, electrons and holes cancel in S, which then hangs on the gap and on the ratio of their times.

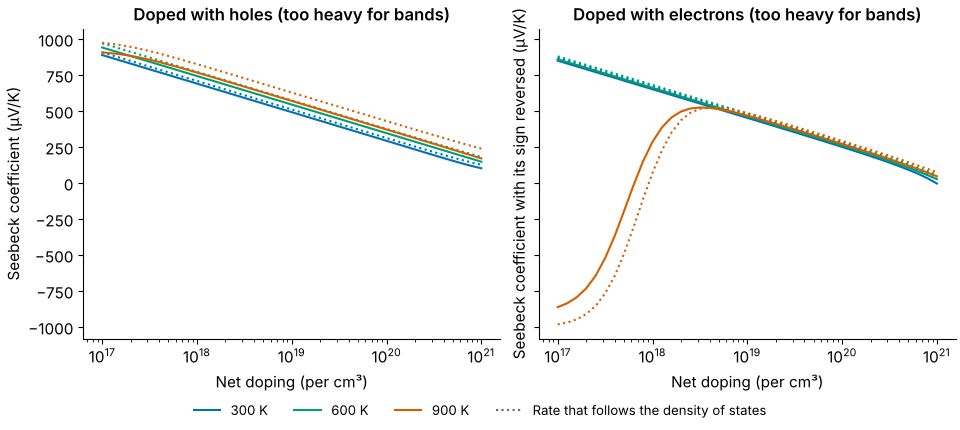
The Seebeck coefficient of ordering S469 of Mn2Zn3Cu2Ni2Cl18 (F2) from its bands alone, for grains side by side. Solid lines give every carrier the same time between collisions, and dotted ones a rate of scattering in proportion to the density of states. Where the carriers are too heavy for bands, the values are only formal.

With holes, which are too heavy for band transport, so that these are formal values, BoltzTraP2's sums give the following, with S in μV/K:

| T (K) | Net doping per cm³ | Fermi level into the band (eV) | S xx | S yy | S zz | Mean S | Mean S in the second model | σ/τ (S/(m s)) |
| --- | --- | --- | --- | --- | --- | --- | --- | --- |
| 300 | 10¹⁷ | −0.234 | +909 | +874 | +884 | +889 | +908 | 7.17×10¹³ |
| 300 | 3×10¹⁷ | −0.205 | +814 | +780 | +789 | +794 | +813 | 2.15×10¹⁴ |
| 300 | 10¹⁸ | −0.174 | +711 | +676 | +686 | +691 | +709 | 7.17×10¹⁴ |
| 300 | 3×10¹⁸ | −0.146 | +616 | +581 | +591 | +596 | +615 | 2.15×10¹⁵ |
| 300 | 10¹⁹ | −0.114 | +512 | +477 | +487 | +492 | +511 | 7.15×10¹⁵ |
| 300 | 3×10¹⁹ | −0.086 | +417 | +383 | +393 | +397 | +416 | 2.13×10¹⁶ |
| 300 | 10²⁰ | −0.053 | +313 | +278 | +289 | +293 | +313 | 6.95×10¹⁶ |
| 300 | 3×10²⁰ | −0.021 | +217 | +183 | +197 | +198 | +219 | 1.95×10¹⁷ |
| 300 | 10²¹ | +0.025 | +115 | +89 | +112 | +102 | +126 | 5.22×10¹⁷ |
| 600 | 10¹⁷ | −0.496 | +954 | +929 | +952 | +941 | +970 | 5.17×10¹³ |
| 600 | 3×10¹⁷ | −0.439 | +859 | +834 | +858 | +847 | +876 | 1.55×10¹⁴ |
| 600 | 10¹⁸ | −0.377 | +756 | +731 | +754 | +743 | +773 | 5.18×10¹⁴ |
| 600 | 3×10¹⁸ | −0.320 | +661 | +636 | +659 | +649 | +678 | 1.55×10¹⁵ |
| 600 | 10¹⁹ | −0.257 | +557 | +532 | +556 | +545 | +574 | 5.17×10¹⁵ |
| 600 | 3×10¹⁹ | −0.200 | +462 | +438 | +461 | +450 | +480 | 1.55×10¹⁶ |
| 600 | 10²⁰ | −0.136 | +358 | +334 | +358 | +346 | +376 | 5.10×10¹⁶ |
| 600 | 3×10²⁰ | −0.075 | +263 | +239 | +264 | +252 | +282 | 1.48×10¹⁷ |
| 600 | 10²¹ | +0.004 | +158 | +136 | +162 | +148 | +181 | 4.50×10¹⁷ |
| 900 | 10¹⁷ | −0.734 | +936 | +873 | +899 | +907 | +974 | 6.79×10¹³ |
| 900 | 3×10¹⁷ | −0.676 | +879 | +838 | +863 | +860 | +920 | 1.41×10¹⁴ |
| 900 | 10¹⁸ | −0.589 | +783 | +748 | +774 | +767 | +826 | 4.35×10¹⁴ |
| 900 | 3×10¹⁸ | −0.504 | +689 | +655 | +681 | +674 | +732 | 1.29×10¹⁵ |
| 900 | 10¹⁹ | −0.411 | +586 | +551 | +577 | +570 | +628 | 4.30×10¹⁵ |
| 900 | 3×10¹⁹ | −0.325 | +491 | +457 | +483 | +476 | +534 | 1.29×10¹⁶ |
| 900 | 10²⁰ | −0.230 | +387 | +353 | +379 | +372 | +431 | 4.26×10¹⁶ |
| 900 | 3×10²⁰ | −0.140 | +292 | +257 | +284 | +276 | +337 | 1.25×10¹⁷ |
| 900 | 10²¹ | −0.030 | +188 | +148 | +176 | +171 | +239 | 3.88×10¹⁷ |

With four different tenths of the k-points left out of the fit, the mean S at 300 K and 10¹⁹ holes per cm³ is +491.3, +490.1, +492.2 and +491.3.

With electrons, which are too heavy for band transport, so that these are formal values, BoltzTraP2's sums give the following, with S in μV/K:

| T (K) | Net doping per cm³ | Fermi level into the band (eV) | S xx | S yy | S zz | Mean S | Mean S in the second model | σ/τ (S/(m s)) |
| --- | --- | --- | --- | --- | --- | --- | --- | --- |
| 300 | 10¹⁷ | −0.240 | −835 | −856 | −854 | −850 | −871 | 3.92×10¹² |
| 300 | 3×10¹⁷ | −0.211 | −740 | −762 | −759 | −755 | −776 | 1.18×10¹³ |
| 300 | 10¹⁸ | −0.180 | −636 | −658 | −655 | −651 | −673 | 3.92×10¹³ |
| 300 | 3×10¹⁸ | −0.152 | −541 | −563 | −561 | −557 | −578 | 1.17×10¹⁴ |
| 300 | 10¹⁹ | −0.120 | −437 | −459 | −457 | −453 | −474 | 3.90×10¹⁴ |
| 300 | 3×10¹⁹ | −0.092 | −342 | −364 | −361 | −357 | −378 | 1.16×10¹⁵ |
| 300 | 10²⁰ | −0.059 | −235 | −257 | −254 | −250 | −272 | 3.72×10¹⁵ |
| 300 | 3×10²⁰ | −0.027 | −132 | −153 | −150 | −147 | −170 | 1.00×10¹⁶ |
| 300 | 10²¹ | +0.022 | +5 | −1 | 0 | +4 | −29 | 1.94×10¹⁶ |
| 600 | 10¹⁷ | −0.494 | −869 | −862 | −863 | −860 | −880 | 2.09×10¹² |
| 600 | 3×10¹⁷ | −0.437 | −774 | −767 | −768 | −765 | −785 | 6.27×10¹² |
| 600 | 10¹⁸ | −0.375 | −670 | −663 | −664 | −661 | −682 | 2.09×10¹³ |
| 600 | 3×10¹⁸ | −0.318 | −576 | −569 | −569 | −566 | −587 | 6.27×10¹³ |
| 600 | 10¹⁹ | −0.255 | −472 | −465 | −465 | −462 | −483 | 2.08×10¹⁴ |
| 600 | 3×10¹⁹ | −0.198 | −377 | −369 | −370 | −367 | −388 | 6.19×10¹⁴ |
| 600 | 10²⁰ | −0.134 | −272 | −263 | −264 | −261 | −282 | 1.99×10¹⁵ |
| 600 | 3×10²⁰ | −0.071 | −174 | −160 | −162 | −159 | −181 | 5.39×10¹⁵ |
| 600 | 10²¹ | +0.019 | −69 | −25 | −32 | −27 | −57 | 1.13×10¹⁶ |
| 900 | 10¹⁷ | −0.719 | +975 | +746 | +777 | +862 | +982 | 2.63×10¹³ |
| 900 | 3×10¹⁷ | −0.661 | +882 | +319 | +344 | +553 | +791 | 1.61×10¹³ |
| 900 | 10¹⁸ | −0.574 | +209 | −404 | −420 | −286 | −70 | 1.78×10¹³ |
| 900 | 3×10¹⁸ | −0.489 | −418 | −539 | −547 | −524 | −510 | 4.32×10¹³ |
| 900 | 10¹⁹ | −0.396 | −474 | −470 | −473 | −468 | −486 | 1.40×10¹⁴ |
| 900 | 3×10¹⁹ | −0.310 | −395 | −378 | −380 | −377 | −397 | 4.15×10¹⁴ |
| 900 | 10²⁰ | −0.214 | −292 | −272 | −275 | −272 | −293 | 1.34×10¹⁵ |
| 900 | 3×10²⁰ | −0.121 | −195 | −171 | −175 | −171 | −194 | 3.65×10¹⁵ |
| 900 | 10²¹ | +0.005 | −82 | −44 | −52 | −47 | −75 | 8.22×10¹⁵ |

With four different tenths of the k-points left out of the fit, the mean S at 300 K and 10¹⁹ electrons per cm³ is −452.5, −452.4, −452.6 and −452.6.

## Ordering S1056

### From the bands alone

The Seebeck coefficient S is the mean entropy that a carrier takes with it, over its charge. It depends on how the time between collisions changes with energy, and not on its size, so with few carriers, all of one kind, the bands nearly settle it. Rigid bands are filled to each doping. Two simple models show how much it hangs on the scattering: one time for all carriers, and a rate in proportion to the density of states, as sound waves give. σ/τ is the conductivity for each second of that one time. A mean S is tr(σS)/tr σ, in which each direction counts by its conductivity, so off-diagonal terms can put it outside the three entries shown. The second model's rate can turn the sign of S, which is that model's doing and no prediction. Where heat excites about as many carriers as the doping gives, electrons and holes cancel in S, which then hangs on the gap and on the ratio of their times.

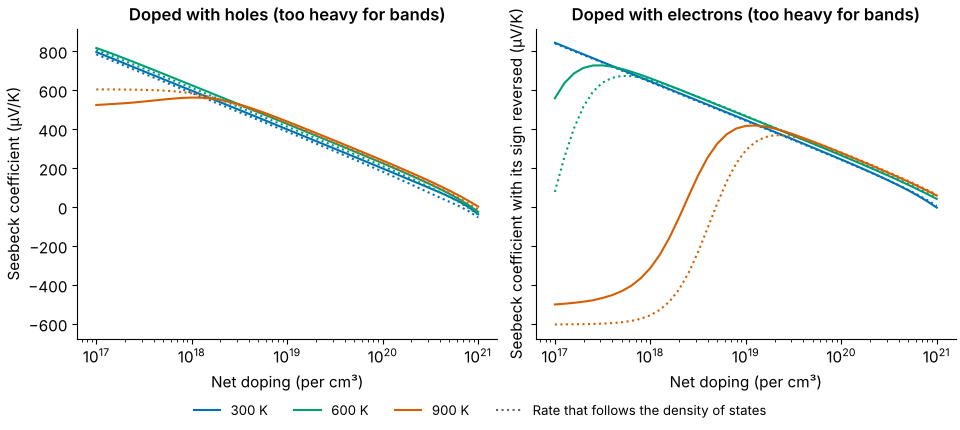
The Seebeck coefficient of ordering S1056 of Mn2Zn3Cu2Ni2Cl18 (F2) from its bands alone, for grains side by side. Solid lines give every carrier the same time between collisions, and dotted ones a rate of scattering in proportion to the density of states. Where the carriers are too heavy for bands, the values are only formal.

With holes, which are too heavy for band transport, so that these are formal values, BoltzTraP2's sums give the following, with S in μV/K:

| T (K) | Net doping per cm³ | Fermi level into the band (eV) | S xx | S yy | S zz | Mean S | Mean S in the second model | σ/τ (S/(m s)) |
| --- | --- | --- | --- | --- | --- | --- | --- | --- |
| 300 | 10¹⁷ | −0.199 | +796 | +786 | +768 | +796 | +784 | 7.45×10¹⁴ |
| 300 | 3×10¹⁷ | −0.171 | +701 | +691 | +673 | +701 | +689 | 2.24×10¹⁵ |
| 300 | 10¹⁸ | −0.139 | +597 | +588 | +569 | +597 | +585 | 7.45×10¹⁵ |
| 300 | 3×10¹⁸ | −0.111 | +503 | +493 | +475 | +502 | +490 | 2.23×10¹⁶ |
| 300 | 10¹⁹ | −0.079 | +399 | +390 | +371 | +398 | +386 | 7.41×10¹⁶ |
| 300 | 3×10¹⁹ | −0.050 | +303 | +297 | +278 | +303 | +290 | 2.20×10¹⁷ |
| 300 | 10²⁰ | −0.014 | +198 | +198 | +180 | +198 | +181 | 7.02×10¹⁷ |
| 300 | 3×10²⁰ | +0.028 | +100 | +121 | +106 | +100 | +75 | 1.82×10¹⁸ |
| 300 | 10²¹ | +0.106 | −38 | +48 | +43 | −37 | −54 | 2.78×10¹⁸ |
| 600 | 10¹⁷ | −0.434 | +816 | +851 | +789 | +816 | +806 | 4.77×10¹⁴ |
| 600 | 3×10¹⁷ | −0.378 | +728 | +797 | +748 | +728 | +715 | 1.40×10¹⁵ |
| 600 | 10¹⁸ | −0.316 | +625 | +698 | +651 | +625 | +611 | 4.65×10¹⁵ |
| 600 | 3×10¹⁸ | −0.259 | +530 | +604 | +557 | +530 | +516 | 1.39×10¹⁶ |
| 600 | 10¹⁹ | −0.197 | +426 | +500 | +454 | +426 | +412 | 4.62×10¹⁶ |
| 600 | 3×10¹⁹ | −0.139 | +331 | +407 | +360 | +331 | +317 | 1.37×10¹⁷ |
| 600 | 10²⁰ | −0.072 | +224 | +308 | +258 | +224 | +210 | 4.35×10¹⁷ |
| 600 | 3×10²⁰ | −0.004 | +121 | +227 | +170 | +121 | +106 | 1.12×10¹⁸ |
| 600 | 10²¹ | +0.105 | −27 | +182 | +88 | −25 | −40 | 1.81×10¹⁸ |
| 900 | 10¹⁷ | −0.522 | +530 | +325 | +24 | +524 | +604 | 2.78×10¹⁵ |
| 900 | 3×10¹⁷ | −0.512 | +545 | +394 | +103 | +540 | +602 | 3.09×10¹⁵ |
| 900 | 10¹⁸ | −0.480 | +563 | +556 | +326 | +562 | +584 | 4.49×10¹⁵ |
| 900 | 3×10¹⁸ | −0.417 | +529 | +651 | +520 | +530 | +525 | 9.80×10¹⁵ |
| 900 | 10¹⁹ | −0.327 | +438 | +595 | +500 | +439 | +428 | 3.06×10¹⁶ |
| 900 | 3×10¹⁹ | −0.241 | +344 | +507 | +414 | +345 | +333 | 9.01×10¹⁶ |
| 900 | 10²⁰ | −0.144 | +238 | +407 | +313 | +239 | +227 | 2.87×10¹⁷ |
| 900 | 3×10²⁰ | −0.048 | +135 | +321 | +225 | +136 | +124 | 7.46×10¹⁷ |
| 900 | 10²¹ | +0.090 | −2 | +240 | +145 | +2 | −12 | 1.34×10¹⁸ |

With four different tenths of the k-points left out of the fit, the mean S at 300 K and 10¹⁹ holes per cm³ is +398.5, +398.4, +398.3 and +398.6.

With electrons, which are too heavy for band transport, so that these are formal values, BoltzTraP2's sums give the following, with S in μV/K:

| T (K) | Net doping per cm³ | Fermi level into the band (eV) | S xx | S yy | S zz | Mean S | Mean S in the second model | σ/τ (S/(m s)) |
| --- | --- | --- | --- | --- | --- | --- | --- | --- |
| 300 | 10¹⁷ | −0.227 | −845 | −835 | −823 | −843 | −840 | 1.11×10¹⁴ |
| 300 | 3×10¹⁷ | −0.198 | −751 | −741 | −728 | −749 | −745 | 3.33×10¹⁴ |
| 300 | 10¹⁸ | −0.167 | −647 | −637 | −624 | −645 | −641 | 1.11×10¹⁵ |
| 300 | 3×10¹⁸ | −0.139 | −552 | −542 | −529 | −550 | −546 | 3.32×10¹⁵ |
| 300 | 10¹⁹ | −0.107 | −448 | −438 | −425 | −446 | −443 | 1.10×10¹⁶ |
| 300 | 3×10¹⁹ | −0.079 | −353 | −343 | −330 | −351 | −347 | 3.27×10¹⁶ |
| 300 | 10²⁰ | −0.046 | −246 | −237 | −224 | −244 | −242 | 1.05×10¹⁷ |
| 300 | 3×10²⁰ | −0.014 | −142 | −135 | −122 | −140 | −140 | 2.80×10¹⁷ |
| 300 | 10²¹ | +0.037 | +3 | 0 | +6 | +3 | −5 | 5.17×10¹⁷ |
| 600 | 10¹⁷ | −0.481 | −542 | −816 | −828 | −558 | −77 | 6.86×10¹³ |
| 600 | 3×10¹⁷ | −0.425 | −725 | −765 | −766 | −728 | −630 | 1.75×10¹⁴ |
| 600 | 10¹⁸ | −0.363 | −661 | −666 | −666 | −661 | −653 | 5.71×10¹⁴ |
| 600 | 3×10¹⁸ | −0.306 | −570 | −572 | −572 | −569 | −570 | 1.71×10¹⁵ |
| 600 | 10¹⁹ | −0.243 | −466 | −468 | −468 | −466 | −467 | 5.68×10¹⁵ |
| 600 | 3×10¹⁹ | −0.186 | −371 | −373 | −373 | −370 | −372 | 1.69×10¹⁶ |
| 600 | 10²⁰ | −0.122 | −265 | −268 | −268 | −265 | −267 | 5.43×10¹⁶ |
| 600 | 3×10²⁰ | −0.059 | −164 | −168 | −171 | −164 | −167 | 1.46×10¹⁷ |
| 600 | 10²¹ | +0.027 | −41 | −50 | −62 | −42 | −47 | 3.16×10¹⁷ |
| 900 | 10¹⁷ | −0.581 | +508 | +248 | −56 | +500 | +603 | 2.51×10¹⁵ |
| 900 | 3×10¹⁷ | −0.571 | +479 | +166 | −133 | +470 | +599 | 2.28×10¹⁵ |
| 900 | 10¹⁸ | −0.538 | +329 | −104 | −340 | +314 | +556 | 1.80×10¹⁵ |
| 900 | 3×10¹⁸ | −0.475 | −121 | −428 | −508 | −138 | +257 | 1.76×10¹⁵ |
| 900 | 10¹⁹ | −0.386 | −413 | −466 | −479 | −416 | −291 | 3.92×10¹⁵ |
| 900 | 3×10¹⁹ | −0.301 | −376 | −387 | −392 | −377 | −362 | 1.11×10¹⁶ |
| 900 | 10²⁰ | −0.205 | −278 | −283 | −288 | −278 | −279 | 3.58×10¹⁶ |
| 900 | 3×10²⁰ | −0.113 | −179 | −185 | −191 | −179 | −182 | 9.80×10¹⁶ |
| 900 | 10²¹ | +0.008 | −58 | −65 | −75 | −59 | −64 | 2.29×10¹⁷ |

With four different tenths of the k-points left out of the fit, the mean S at 300 K and 10¹⁹ electrons per cm³ is −446.1, −446.0, −446.1 and −446.0.

## Ordering F2-1

### From the bands alone

The Seebeck coefficient S is the mean entropy that a carrier takes with it, over its charge. It depends on how the time between collisions changes with energy, and not on its size, so with few carriers, all of one kind, the bands nearly settle it. Rigid bands are filled to each doping. Two simple models show how much it hangs on the scattering: one time for all carriers, and a rate in proportion to the density of states, as sound waves give. σ/τ is the conductivity for each second of that one time. A mean S is tr(σS)/tr σ, in which each direction counts by its conductivity, so off-diagonal terms can put it outside the three entries shown. The second model's rate can turn the sign of S, which is that model's doing and no prediction. Where heat excites about as many carriers as the doping gives, electrons and holes cancel in S, which then hangs on the gap and on the ratio of their times.

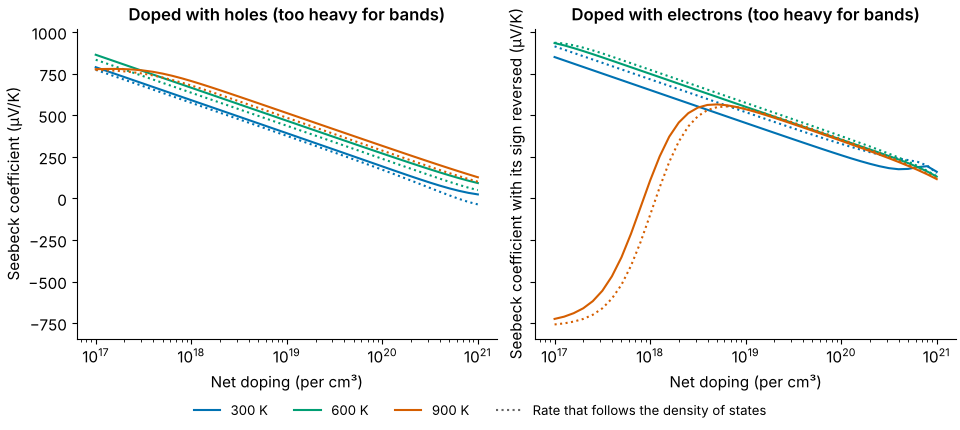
The Seebeck coefficient of ordering F2-1 of Mn2Zn3Cu2Ni2Cl18 (F2) from its bands alone, for grains side by side. Solid lines give every carrier the same time between collisions, and dotted ones a rate of scattering in proportion to the density of states. Where the carriers are too heavy for bands, the values are only formal.

With holes, which are too heavy for band transport, so that these are formal values, BoltzTraP2's sums give the following, with S in μV/K:

| T (K) | Net doping per cm³ | Fermi level into the band (eV) | S xx | S yy | S zz | Mean S | Mean S in the second model | σ/τ (S/(m s)) |
| --- | --- | --- | --- | --- | --- | --- | --- | --- |
| 300 | 10¹⁷ | −0.200 | +879 | +796 | +931 | +789 | +773 | 6.03×10¹⁴ |
| 300 | 3×10¹⁷ | −0.171 | +784 | +702 | +837 | +694 | +679 | 1.81×10¹⁵ |
| 300 | 10¹⁸ | −0.140 | +680 | +598 | +733 | +591 | +575 | 6.03×10¹⁵ |
| 300 | 3×10¹⁸ | −0.112 | +586 | +503 | +638 | +496 | +480 | 1.80×10¹⁶ |
| 300 | 10¹⁹ | −0.080 | +482 | +399 | +535 | +392 | +376 | 5.97×10¹⁶ |
| 300 | 3×10¹⁹ | −0.051 | +386 | +304 | +441 | +297 | +280 | 1.76×10¹⁷ |
| 300 | 10²⁰ | −0.016 | +280 | +198 | +338 | +192 | +172 | 5.42×10¹⁷ |
| 300 | 3×10²⁰ | +0.023 | +179 | +100 | +244 | +99 | +68 | 1.29×10¹⁸ |
| 300 | 10²¹ | +0.081 | +73 | +3 | +143 | +24 | −36 | 2.03×10¹⁸ |
| 600 | 10¹⁷ | −0.451 | +923 | +859 | +975 | +864 | +834 | 2.85×10¹⁴ |
| 600 | 3×10¹⁷ | −0.394 | +829 | +765 | +881 | +769 | +739 | 8.54×10¹⁴ |
| 600 | 10¹⁸ | −0.332 | +725 | +661 | +777 | +665 | +635 | 2.85×10¹⁵ |
| 600 | 3×10¹⁸ | −0.275 | +630 | +566 | +682 | +571 | +541 | 8.53×10¹⁵ |
| 600 | 10¹⁹ | −0.213 | +527 | +462 | +578 | +467 | +437 | 2.83×10¹⁶ |
| 600 | 3×10¹⁹ | −0.155 | +432 | +368 | +483 | +373 | +342 | 8.37×10¹⁶ |
| 600 | 10²⁰ | −0.091 | +328 | +264 | +379 | +270 | +238 | 2.66×10¹⁷ |
| 600 | 3×10²⁰ | −0.028 | +232 | +170 | +282 | +179 | +143 | 7.02×10¹⁷ |
| 600 | 10²¹ | +0.054 | +129 | +77 | +170 | +92 | +50 | 1.59×10¹⁸ |
| 900 | 10¹⁷ | −0.652 | +788 | +732 | +904 | +777 | +772 | 4.51×10¹⁴ |
| 900 | 3×10¹⁷ | −0.616 | +797 | +746 | +865 | +771 | +752 | 7.09×10¹⁴ |
| 900 | 10¹⁸ | −0.540 | +743 | +694 | +782 | +706 | +679 | 1.86×10¹⁵ |
| 900 | 3×10¹⁸ | −0.457 | +655 | +607 | +690 | +616 | +588 | 5.42×10¹⁵ |
| 900 | 10¹⁹ | −0.364 | +552 | +504 | +586 | +513 | +485 | 1.79×10¹⁶ |
| 900 | 3×10¹⁹ | −0.278 | +457 | +409 | +491 | +419 | +391 | 5.34×10¹⁶ |
| 900 | 10²⁰ | −0.183 | +353 | +306 | +387 | +316 | +287 | 1.73×10¹⁷ |
| 900 | 3×10²⁰ | −0.092 | +258 | +212 | +290 | +223 | +194 | 4.80×10¹⁷ |
| 900 | 10²¹ | +0.019 | +153 | +114 | +179 | +127 | +100 | 1.26×10¹⁸ |

With four different tenths of the k-points left out of the fit, the mean S at 300 K and 10¹⁹ holes per cm³ is +392.0, +392.1, +391.7 and +392.2.

With electrons, which are too heavy for band transport, so that these are formal values, BoltzTraP2's sums give the following, with S in μV/K:

| T (K) | Net doping per cm³ | Fermi level into the band (eV) | S xx | S yy | S zz | Mean S | Mean S in the second model | σ/τ (S/(m s)) |
| --- | --- | --- | --- | --- | --- | --- | --- | --- |
| 300 | 10¹⁷ | −0.227 | −818 | −891 | −874 | −850 | −914 | 8.19×10¹² |
| 300 | 3×10¹⁷ | −0.198 | −724 | −796 | −780 | −755 | −820 | 2.46×10¹³ |
| 300 | 10¹⁸ | −0.167 | −620 | −693 | −676 | −652 | −716 | 8.19×10¹³ |
| 300 | 3×10¹⁸ | −0.139 | −525 | −599 | −582 | −557 | −622 | 2.45×10¹⁴ |
| 300 | 10¹⁹ | −0.108 | −421 | −495 | −478 | −454 | −519 | 8.13×10¹⁴ |
| 300 | 3×10¹⁹ | −0.079 | −326 | −403 | −384 | −360 | −425 | 2.40×10¹⁵ |
| 300 | 10²⁰ | −0.045 | −221 | −308 | −284 | −260 | −328 | 7.56×10¹⁵ |
| 300 | 3×10²⁰ | −0.010 | −129 | −246 | −206 | −184 | −253 | 1.96×10¹⁶ |
| 300 | 10²¹ | +0.073 | −119 | −174 | −114 | −160 | −152 | 1.16×10¹⁷ |
| 600 | 10¹⁷ | −0.470 | −867 | −950 | −881 | −934 | −936 | 9.40×10¹² |
| 600 | 3×10¹⁷ | −0.413 | −791 | −886 | −833 | −852 | −876 | 2.80×10¹³ |
| 600 | 10¹⁸ | −0.351 | −687 | −783 | −730 | −749 | −773 | 9.35×10¹³ |
| 600 | 3×10¹⁸ | −0.294 | −593 | −688 | −635 | −654 | −678 | 2.81×10¹⁴ |
| 600 | 10¹⁹ | −0.231 | −489 | −584 | −531 | −551 | −575 | 9.36×10¹⁴ |
| 600 | 3×10¹⁹ | −0.174 | −395 | −490 | −436 | −456 | −480 | 2.81×10¹⁵ |
| 600 | 10²⁰ | −0.108 | −292 | −385 | −331 | −353 | −374 | 9.47×10¹⁵ |
| 600 | 3×10²⁰ | −0.042 | −199 | −286 | −233 | −259 | −274 | 2.97×10¹⁶ |
| 600 | 10²¹ | +0.062 | −84 | −141 | −94 | −131 | −133 | 1.27×10¹⁷ |
| 900 | 10¹⁷ | −0.654 | +707 | +638 | +946 | +725 | +758 | 2.81×10¹⁴ |
| 900 | 3×10¹⁷ | −0.618 | +545 | +458 | +975 | +573 | +672 | 2.00×10¹⁴ |
| 900 | 10¹⁸ | −0.542 | +46 | −61 | +959 | −107 | +100 | 1.66×10¹⁴ |
| 900 | 3×10¹⁸ | −0.459 | −409 | −487 | +496 | −541 | −483 | 3.28×10¹⁴ |
| 900 | 10¹⁹ | −0.365 | −480 | −544 | −288 | −536 | −539 | 1.03×10¹⁵ |
| 900 | 3×10¹⁹ | −0.279 | −404 | −466 | −399 | −451 | −460 | 3.07×10¹⁵ |
| 900 | 10²⁰ | −0.182 | −301 | −362 | −320 | −346 | −356 | 1.03×10¹⁶ |
| 900 | 3×10²⁰ | −0.087 | −203 | −259 | −221 | −246 | −254 | 3.17×10¹⁶ |
| 900 | 10²¹ | +0.046 | −78 | −123 | −88 | −116 | −121 | 1.11×10¹⁷ |

With four different tenths of the k-points left out of the fit, the mean S at 300 K and 10¹⁹ electrons per cm³ is −452.5, −452.4, −451.8 and −453.0.

### Limits

The error bar on a Seebeck coefficient from the bands alone is its largest change when a tenth of the k-points is left out of the fit. That covers the sampling alone, and not the functional or the model. U − J is 1.7 eV on Mn d, as fixed by matching half of HSE06's gap in this compound; 2.3 eV on Ni d, as fixed by matching HSE06's moment in this compound; 3.3 eV on Cu d, as fixed by matching HSE06's moment in this compound. For S469: The moments were started opposed, as in the lowest of the calculated orders, and the cell ended with 16.0 μB. That state is kept at every temperature. That parts the two spins' edges by 467 meV for holes and over 1.2 eV for electrons. For S1056: The moments were started parallel, which needn't be the lowest order, and the cell ended with 32.0 μB. That state is kept at every temperature. That parts the two spins' edges by 754 meV for holes and over 1.2 eV for electrons. For F2-1: The moments were started parallel, which needn't be the lowest order, and the cell ended with 32.0 μB. That state is kept at every temperature. That parts the two spins' edges by 501 meV for holes and over 1.2 eV for electrons. So these orderings differ in spin order too, which may cause some of the differences between their values. Once heat disorders the moments both spins would count alike, which can double a band's effective density of states and add up to (k/e) ln 2 to the size of its Seebeck coefficient. Any open shell's filling is the one in which the run settled, and wasn't compared with others. No power factor is given. Moments that heat has disordered would scatter the carriers and change their bands, which this calculation leaves out. The holes are so heavy that they may hop, and the Seebeck coefficient of a band then doesn't apply. The electrons are so heavy that they may hop, and the Seebeck coefficient of a band then doesn't apply. The bands are taken as rigid, and as they are at 0 K. Whether the crystal can be doped so far, or survives these temperatures, isn't decided here.
